# Inelastic neutron scattering: TaVAu2O6, polymorph F1

The nominal charges in TaVAu2O6 are Ta +5, V +5, Au +1 and O -2.

The phonons here are calculated in the learned interatomic potential that was used for the structure search.

A neutron that creates a phonon loses that phonon's energy, so the scattering at each momentum transfer Q maps the spectrum. For one mode of angular frequency ω and eigenvector e, the strength is |Σ b·exp(−Q·U·Q/2)·(Q·e)/√m|²·(n + 1)·ħ/(2ω). Σ runs over the primitive cell's N atoms, b is the natural element's coherent scattering length in pymatgen's table, U the atom's mean square displacement, m its mass and n the mode's occupation. The dynamical matrix is taken at Q with the atoms' positions in its phases, so e already holds the phase factor through which the atoms interfere. S(Q, E) is the sum of the strengths in an energy bin, averaged over the directions of Q, and divided by N and by the bin's width. Modes under 0.1 THz are left out.

Polymorph F1's values are those of ordering F1-1 (P-1, 20 atoms) alone. It stands for 100% of the weight at 300 K, which is its own and that of any other orderings that weren't calculated and are assigned to it. It is periodic, so disorder among the sites isn't included.

## Polymorph F1

The phonons are the learned potential's, from a supercell of 2680 atoms. In each of 40 shells of Q, 0.25 1/Å thick, 100 vectors were drawn at random. The table gives S(Q, E) in thousandths of fm² per meV and atom, averaged over ranges of Q in 1/Å. Empty rows are skipped. Below the optical modes the scattering comes from few of the vectors, and is the least sure. Warming fills the low modes, but its thermal factor also weakens every one-phonon line, so the warm spectrum can lie under the cold one at high energies.

| Energy (meV) | 20 K, Q 0 to 2 | 20 K, Q 2 to 4 | 20 K, Q 4 to 6 | 20 K, Q 6 to 8 | 20 K, Q 8 to 10 | 300 K, Q 2 to 10 |
| --- | --- | --- | --- | --- | --- | --- |
| 0.0 to 2.6 | 0.2 | 1.1 | 13.0 | 23.2 | 21.5 | 113.1 |
| 2.6 to 5.2 | 0.4 | 6.7 | 18.6 | 48.3 | 45.1 | 143.8 |
| 5.2 to 7.9 | 1.2 | 19.1 | 55.1 | 102.5 | 153.0 | 258.7 |
| 7.9 to 10.5 | 2.1 | 26.0 | 62.8 | 125.7 | 186.9 | 250.3 |
| 10.5 to 13.1 | 2.2 | 19.6 | 44.0 | 97.2 | 134.2 | 151.6 |
| 13.1 to 15.7 | 1.7 | 9.9 | 26.3 | 51.1 | 75.8 | 70.2 |
| 15.7 to 18.4 | 0.7 | 8.4 | 24.6 | 38.9 | 57.1 | 49.5 |
| 18.4 to 21.0 | 0.7 | 14.0 | 38.6 | 65.2 | 94.9 | 73.3 |
| 21.0 to 23.6 | 0.7 | 11.7 | 30.3 | 55.2 | 83.3 | 56.9 |
| 23.6 to 26.2 | 1.6 | 19.2 | 50.6 | 86.9 | 120.3 | 81.4 |
| 26.2 to 28.9 | 1.5 | 16.4 | 42.3 | 76.0 | 110.5 | 68.8 |
| 28.9 to 31.5 | 1.4 | 12.4 | 33.2 | 57.2 | 81.4 | 49.6 |
| 31.5 to 34.1 | 1.7 | 14.1 | 38.6 | 71.4 | 107.3 | 58.8 |
| 34.1 to 36.7 | 2.1 | 14.7 | 36.1 | 61.6 | 93.1 | 50.3 |
| 36.7 to 39.4 | 1.5 | 8.9 | 23.4 | 40.3 | 60.5 | 31.3 |
| 39.4 to 42.0 | 1.6 | 8.6 | 22.5 | 37.9 | 53.6 | 28.4 |
| 42.0 to 44.6 | 2.0 | 9.0 | 22.3 | 41.0 | 63.6 | 30.5 |
| 44.6 to 47.2 | 1.9 | 11.1 | 27.0 | 49.2 | 73.6 | 35.6 |
| 47.2 to 49.9 | 1.5 | 8.6 | 22.4 | 35.7 | 53.8 | 26.1 |
| 55.1 to 57.7 | 0.1 | 0.6 | 1.2 | 2.5 | 5.1 | 1.9 |
| 57.7 to 60.4 | 1.5 | 7.4 | 17.9 | 35.5 | 51.0 | 23.2 |
| 63.0 to 65.6 | 1.2 | 7.6 | 20.8 | 34.9 | 56.1 | 25.8 |
| 65.6 to 68.2 | 1.3 | 6.6 | 16.4 | 32.3 | 48.5 | 21.9 |
| 68.2 to 70.8 | 0.1 | 0.3 | 1.1 | 2.4 | 3.5 | 1.5 |
| 73.5 to 76.1 | 0.0 | 0.0 | 0.1 | 0.5 | 0.3 | 0.2 |
| 76.1 to 78.7 | 0.1 | 0.6 | 2.1 | 3.4 | 5.0 | 2.3 |
| 78.7 to 81.3 | 0.1 | 0.7 | 1.3 | 2.9 | 4.2 | 1.9 |
| 81.3 to 84.0 | 0.5 | 4.7 | 11.9 | 21.2 | 33.0 | 14.5 |
| 84.0 to 86.6 | 0.1 | 1.0 | 3.0 | 5.0 | 7.1 | 3.3 |
| 86.6 to 89.2 | 0.5 | 2.7 | 7.3 | 13.4 | 18.6 | 8.6 |
| 89.2 to 91.8 | 0.1 | 0.3 | 0.5 | 1.6 | 1.8 | 0.9 |
| 91.8 to 94.5 | 0.2 | 1.0 | 3.2 | 4.5 | 8.8 | 3.5 |
| 94.5 to 97.1 | 0.1 | 1.2 | 3.5 | 5.9 | 9.1 | 4.0 |
| 97.1 to 99.7 | 0.2 | 2.1 | 5.2 | 9.2 | 13.9 | 6.1 |
| 99.7 to 102.3 | 0.2 | 1.3 | 3.3 | 6.3 | 8.3 | 3.8 |
| 102.3 to 105.0 | 0.2 | 2.0 | 5.3 | 9.0 | 14.0 | 5.9 |
| 105.0 to 107.6 | 0.8 | 3.7 | 9.3 | 17.0 | 27.4 | 11.0 |
| 107.6 to 110.2 | 0.2 | 0.9 | 2.0 | 3.5 | 5.1 | 2.3 |
| 110.2 to 112.8 | 0.0 | 0.1 | 0.2 | 0.5 | 0.4 | 0.2 |
| 112.8 to 115.5 | 0.0 | 0.0 | 0.0 | 0.1 | 0.1 | 0.0 |
| 115.5 to 118.1 | 0.2 | 0.8 | 2.2 | 4.8 | 6.5 | 2.8 |
| 118.1 to 120.7 | 0.4 | 1.6 | 4.0 | 7.3 | 11.0 | 4.7 |
| 120.7 to 123.3 | 0.4 | 1.3 | 2.9 | 5.6 | 8.3 | 3.6 |
| 123.3 to 126.0 | 0.0 | 0.1 | 0.2 | 0.5 | 1.0 | 0.4 |
| 126.0 to 128.6 | 0.0 | 0.0 | 0.0 | 0.0 | 0.0 | 0.0 |

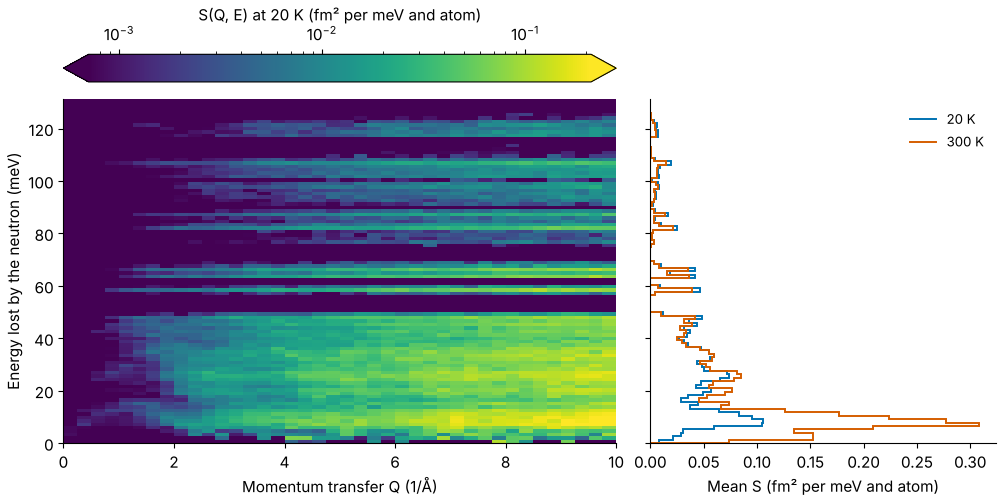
The coherent one-phonon scattering by a powder of F1 at 20 K (left, on a logarithmic scale), and its mean over Q from 2 to 10 1/Å at two temperatures (right). The speckle comes from sampling 100 vectors in each shell of Q.

These are the peaks of the mean spectrum at 20 K. A peak is a bin, 1.31 meV wide, that stands over three combined standard errors above the dip between it and any higher one. The search starts after the first bin that lies wholly above 0.1 THz, and at most the ten highest are listed.

| Energy (meV) | THz | S (fm² per meV and atom) | Standard error of S over ten batches of directions |
| --- | --- | --- | --- |
| 8.5 | 2.06 | 0.1052 | ±0.0020 |
| 15.1 | 3.65 | 0.0446 | ±0.0015 |
| 20.3 | 4.92 | 0.0567 | ±0.0030 |
| 25.6 | 6.19 | 0.0733 | ±0.0020 |
| 33.5 | 8.09 | 0.0597 | ±0.0018 |
| 45.3 | 10.94 | 0.0440 | ±0.0012 |
| 47.9 | 11.58 | 0.0484 | ±0.0014 |
| 58.4 | 14.12 | 0.0470 | ±0.0014 |
| 63.6 | 15.39 | 0.0417 | ±0.0014 |
| 66.3 | 16.02 | 0.0422 | ±0.0009 |

## Limits

The bars cover the sampling alone. Incoherent scattering, absorption, scattering by several phonons and the modes' widths are left out, as is which Q and E an instrument can reach. No separate long-range electric term is added to the phonons, so the splitting of longitudinal from transverse optical modes is missing at Γ and rough near it.
